# The statistical mechanics of Sc2Ti3Si3H30

The nominal charges in Sc2Ti3Si3H30 are Sc +3, Ti +4, Si +4 and H -1. This works out the orderings within each of its polymorphs, which polymorph is lowest at each temperature, and whether it would split into other compounds. These energies come from a learned interatomic potential, not from DFT, and are for static structures at zero pressure. Heights are in meV per atom above the lowest state that the search found. A structure is given by its space group, its conventional cell in Å and degrees, and one atom of each site, with its Wyckoff position and fractional coordinates. Wave vectors and meshes refer to the primitive cell that was calculated, which isn't always the one printed. An atom's neighbours are those within 1.2 times the distance of its nearest, with each distance scaled by the two atoms' covalent radii, and any within the sum of those radii.

## Exchanges

The energy in eV to exchange two atoms and relax, from the cheapest to the dearest exchange tried:
In S1, in a cell of 38 atoms: Si with Sc, 2.87 to 5.38; Si with Ti, 0.47 to 8.00; Sc with Ti, 0.01 to 0.20.
In S5, in a cell of 38 atoms: Si with Sc, 2.83 to 6.27; Si with Ti, 0.47 to 8.03; Sc with Ti, 0.00 to 0.23.
In S17, in a cell of 38 atoms: Si with Sc, 1.20 to 3.26; Si with Ti, 0.86 to 3.20; Sc with Ti, 0.32 to 1.14.

## Framework F1

Framework F1 was taken from state S1. In its cell of 38 atoms, Sc and Ti share sites, which gives 10 arrangements. With the shared sites taken as alike it has space group P1, and 1 symmetry operations map the cell on itself. Symmetry leaves 10 distinct ones, and all were relaxed.

At 300 K, kT = 0.02585 eV. For F1, the 10 largest terms g exp(−ΔE/kT), with ΔE in eV for the cell of 38 atoms above its lowest ordering, and g the number of arrangements that an ordering stands for:
1 × exp(−0.0000/0.02585) = 1
1 × exp(−0.0077/0.02585) = 0.742
1 × exp(−0.0098/0.02585) = 0.6834
1 × exp(−0.0872/0.02585) = 0.03432
1 × exp(−0.0935/0.02585) = 0.02689
1 × exp(−0.0952/0.02585) = 0.02521
1 × exp(−0.1953/0.02585) = 0.0005233
1 × exp(−0.1962/0.02585) = 0.0005067
1 × exp(−0.2304/0.02585) = 0.000135
1 × exp(−0.2324/0.02585) = 0.0001248
Z = 2.513, so F = −kT ln Z = -0.0238 eV for the cell, or -0.63 meV/atom. The mean ΔE is 0.0082 eV, so S = ln Z + ⟨ΔE⟩/kT = 0.922 + 0.317 = 1.239 k for the cell, against ln 10 = 2.302 k for a random arrangement.

At 900 K, kT = 0.07756 eV. For F1, the 10 largest terms g exp(−ΔE/kT), with ΔE in eV for the cell of 38 atoms above its lowest ordering, and g the number of arrangements that an ordering stands for:
1 × exp(−0.0000/0.07756) = 1
1 × exp(−0.0077/0.07756) = 0.9053
1 × exp(−0.0098/0.07756) = 0.8808
1 × exp(−0.0872/0.07756) = 0.325
1 × exp(−0.0935/0.07756) = 0.2996
1 × exp(−0.0952/0.07756) = 0.2932
1 × exp(−0.1953/0.07756) = 0.08059
1 × exp(−0.1962/0.07756) = 0.07972
1 × exp(−0.2304/0.07756) = 0.05129
1 × exp(−0.2324/0.07756) = 0.04998
Z = 3.966, so F = −kT ln Z = -0.1068 eV for the cell, or -2.81 meV/atom. The mean ΔE is 0.0390 eV, so S = ln Z + ⟨ΔE⟩/kT = 1.378 + 0.503 = 1.881 k for the cell, against ln 10 = 2.302 k for a random arrangement.

The lowest ordering of F1:
P1; a 4.545, b 5.442, c 17.146, α 88.5, β 82.8, γ 65.4
Sc 0.622 0.337 0.542
Sc 0.162 0.144 0.660
Ti 0.888 0.747 0.603
Ti 0.083 0.522 0.430
Ti 0.356 0.925 0.482
Si 0.255 0.504 0.921
Si 0.695 0.005 0.739
Si 0.568 0.624 0.353
H 0.177 0.474 0.190
H 0.734 0.853 0.812
H 0.261 0.457 0.632
H 0.183 0.838 0.395
H 0.330 0.210 0.758
H 0.740 0.647 0.514
H 0.777 0.457 0.632
H 0.000 0.031 0.227
H 0.823 0.063 0.236
H 0.514 0.838 0.093
H 0.226 0.662 0.992
H 0.925 0.261 0.076
H 0.066 0.802 0.692
H 0.512 0.024 0.568
H 0.838 0.209 0.758
H 0.898 0.184 0.045
H 0.347 0.633 0.851
H 0.938 0.420 0.340
H 0.569 0.803 0.691
H 0.312 0.418 0.157
H 0.220 0.647 0.514
H 0.020 0.024 0.568
H 0.539 0.754 0.276
H 0.940 0.493 0.914
H 0.698 0.838 0.395
H 0.650 0.835 0.113
H 0.989 0.220 0.451
H 0.456 0.221 0.451
H 0.413 0.420 0.340
H 0.507 0.226 0.926
Sc has 8 H at 1.97–2.12 Å; Ti has 8 H at 1.88–2.02 Å; Si has 4 or 5 H at 1.47–1.72 Å; H–H contacts of 0.74 Å.
Volume 10.06 Å³/atom. Energy 0.0 meV/atom.

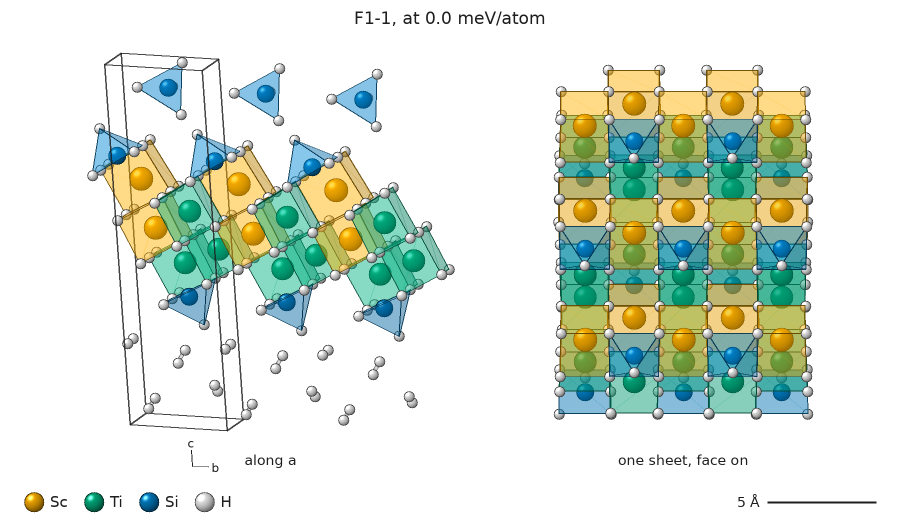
F1-1, at 0.0 meV/atom, seen along a (left) and as one sheet, face on (right), with its conventional cell outlined. Polyhedra are drawn round Sc, Ti and Si.

The special quasirandom structure of F1, relaxed:
P1; a 4.463, b 5.474, c 17.267, α 87.7, β 83.0, γ 66.0
Sc 0.093 0.501 0.432
Sc 0.364 0.906 0.489
Ti 0.631 0.315 0.550
Ti 0.900 0.721 0.608
Ti 0.168 0.135 0.660
Si 0.242 0.522 0.915
Si 0.687 0.027 0.737
Si 0.574 0.617 0.349
H 0.168 0.475 0.184
H 0.715 0.894 0.814
H 0.280 0.429 0.638
H 0.200 0.821 0.392
H 0.315 0.233 0.750
H 0.748 0.610 0.525
H 0.785 0.429 0.638
H 0.004 0.030 0.222
H 0.822 0.073 0.230
H 0.513 0.844 0.085
H 0.192 0.722 0.976
H 0.934 0.265 0.075
H 0.070 0.820 0.695
H 0.522 0.017 0.578
H 0.842 0.233 0.750
H 0.877 0.213 0.043
H 0.363 0.606 0.840
H 0.941 0.411 0.336
H 0.550 0.821 0.695
H 0.313 0.440 0.154
H 0.243 0.609 0.525
H 0.011 0.017 0.578
H 0.541 0.755 0.273
H 0.928 0.501 0.908
H 0.704 0.821 0.392
H 0.645 0.845 0.108
H 0.959 0.207 0.463
H 0.492 0.208 0.463
H 0.426 0.411 0.336
H 0.488 0.259 0.936
Sc has 8 H at 1.97–2.07 Å; Ti has 8 H at 1.88–2.00 Å; Si has 4 or 5 H at 1.47–1.71 Å; H–H contacts of 0.74 Å.
Volume 10.06 Å³/atom. Energy +6.0 meV/atom.

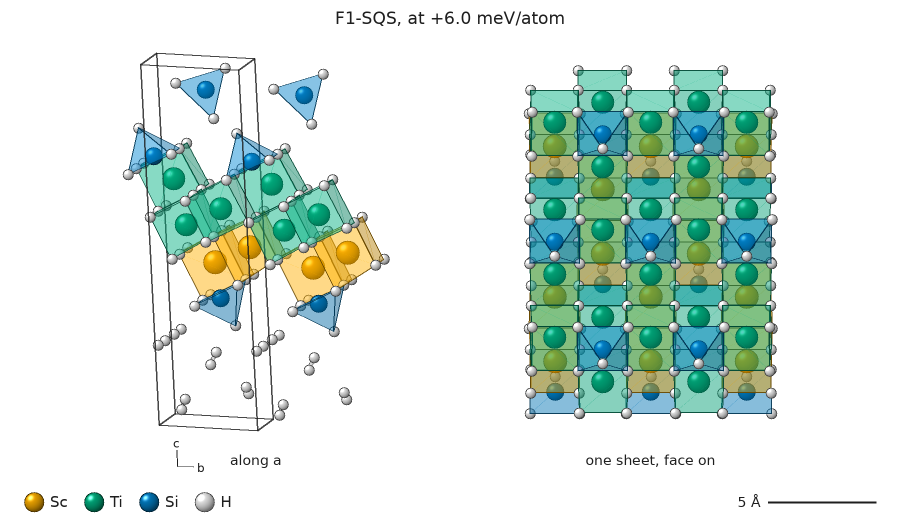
F1-SQS, at +6.0 meV/atom, seen along a (left) and as one sheet, face on (right), with its conventional cell outlined. Polyhedra are drawn round Sc, Ti and Si.

## Framework F2

Framework F2 was taken from state S5. In its cell of 38 atoms, Si, Sc and Ti share sites, which gives 560 arrangements. With the shared sites taken as alike it has space group P1, and 1 symmetry operations map the cell on itself. Symmetry leaves 560 distinct ones, and all were relaxed. In 457 the atoms left the framework as they relaxed.

At 300 K, kT = 0.02585 eV. For F2, the 10 largest terms g exp(−ΔE/kT), with ΔE in eV for the cell of 38 atoms above its lowest ordering, and g the number of arrangements that an ordering stands for:
1 × exp(−0.0000/0.02585) = 1
1 × exp(−0.0039/0.02585) = 0.8595
1 × exp(−0.0062/0.02585) = 0.7869
1 × exp(−0.0906/0.02585) = 0.03007
1 × exp(−0.0956/0.02585) = 0.02477
1 × exp(−0.0980/0.02585) = 0.02254
1 × exp(−0.1936/0.02585) = 0.0005599
1 × exp(−0.1940/0.02585) = 0.0005518
1 × exp(−0.2290/0.02585) = 0.0001423
1 × exp(−0.2293/0.02585) = 0.0001406
The other 550 orderings add 2.482e-11.
Z = 2.725, so F = −kT ln Z = -0.0259 eV for the cell, or -0.68 meV/atom. The mean ΔE is 0.0058 eV, so S = ln Z + ⟨ΔE⟩/kT = 1.003 + 0.225 = 1.227 k for the cell, against ln 560 = 6.328 k for a random arrangement.

At 900 K, kT = 0.07756 eV. For F2, the 10 largest terms g exp(−ΔE/kT), with ΔE in eV for the cell of 38 atoms above its lowest ordering, and g the number of arrangements that an ordering stands for:
1 × exp(−0.0000/0.07756) = 1
1 × exp(−0.0039/0.07756) = 0.9508
1 × exp(−0.0062/0.07756) = 0.9232
1 × exp(−0.0906/0.07756) = 0.311
1 × exp(−0.0956/0.07756) = 0.2915
1 × exp(−0.0980/0.07756) = 0.2825
1 × exp(−0.1936/0.07756) = 0.08242
1 × exp(−0.1940/0.07756) = 0.08202
1 × exp(−0.2290/0.07756) = 0.05221
1 × exp(−0.2293/0.07756) = 0.052
The other 550 orderings add 0.0002918.
Z = 4.028, so F = −kT ln Z = -0.1081 eV for the cell, or -2.84 meV/atom. The mean ΔE is 0.0370 eV, so S = ln Z + ⟨ΔE⟩/kT = 1.393 + 0.477 = 1.871 k for the cell, against ln 560 = 6.328 k for a random arrangement.

For F2 against temperature: the mean energy and the free energy of the arrangements (meV/atom above the lowest state, without vibrations), their entropy and heat capacity (k per atom), the lowest ordering's share, and the Warren–Cowley parameters of nearest shared sites (Si-Sc, Si-Ti, Sc-Ti), which are negative where unlike neighbours are commoner than by chance. Where the atoms' sizes differ much, that shell can miss the longer bonds, and since the parameters are normalised by the overall composition they can then pass their usual bounds. An ordering's symmetry copies count as arrangements here. A random arrangement's entropy is 0.167 k per atom.
100 K: E +0.3, F 0.0, S 0.028, C 0.002, lowest 47%, α -0.46 -0.40 -0.04
200 K: E +0.3, F -0.2, S 0.029, C 0.004, lowest 40%, α -0.52 -0.36 -0.12
300 K: E +0.3, F -0.5, S 0.032, C 0.010, lowest 37%, α -0.54 -0.34 -0.14
450 K: E +0.5, F -0.9, S 0.038, C 0.016, lowest 33%, α -0.55 -0.34 -0.17
600 K: E +0.7, F -1.5, S 0.042, C 0.017, lowest 30%, α -0.55 -0.34 -0.19
750 K: E +1.0, F -2.0, S 0.046, C 0.017, lowest 27%, α -0.55 -0.34 -0.20
900 K: E +1.2, F -2.7, S 0.049, C 0.015, lowest 25%, α -0.54 -0.35 -0.20
1050 K: E +1.4, F -3.3, S 0.051, C 0.014, lowest 23%, α -0.53 -0.35 -0.19
1200 K: E +1.5, F -4.0, S 0.053, C 0.012, lowest 22%, α -0.52 -0.36 -0.19
1500 K: E +1.8, F -5.4, S 0.056, C 0.010, lowest 19%, α -0.51 -0.37 -0.18
1800 K: E +2.0, F -6.9, S 0.057, C 0.008, lowest 18%, α -0.49 -0.38 -0.17

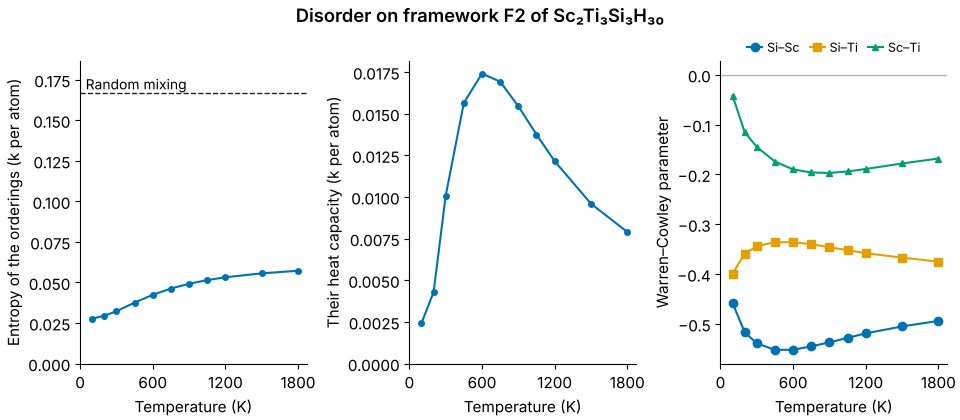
The orderings of framework F2 in equilibrium, without vibrations. Their entropy is 0.032 k per atom at 300 K and 0.049 at 900 K, against 0.167 for random mixing. A negative Warren–Cowley parameter means that unlike neighbours are commoner than by chance.

The lowest ordering of F2:
P1; a 4.544, b 5.439, c 17.318, α 88.5, β 83.6, γ 65.3
Sc 0.479 0.675 0.460
Sc 0.932 0.871 0.342
Ti 0.209 0.267 0.399
Ti 0.025 0.489 0.570
Ti 0.748 0.087 0.518
Si 0.753 0.339 0.072
Si 0.396 0.010 0.265
Si 0.544 0.386 0.646
H 0.925 0.577 0.813
H 0.350 0.164 0.192
H 0.318 0.557 0.370
H 0.412 0.172 0.604
H 0.251 0.806 0.246
H 0.883 0.365 0.487
H 0.835 0.557 0.370
H 0.284 0.932 0.775
H 0.119 0.982 0.761
H 0.462 0.208 0.891
H 0.909 0.396 0.998
H 0.174 0.730 0.949
H 0.522 0.212 0.311
H 0.080 0.989 0.433
H 0.760 0.806 0.246
H 0.243 0.822 0.931
H 0.726 0.535 0.133
H 0.699 0.590 0.659
H 0.027 0.212 0.311
H 0.821 0.524 0.838
H 0.363 0.365 0.487
H 0.588 0.989 0.433
H 0.577 0.254 0.722
H 0.950 0.062 0.096
H 0.926 0.172 0.604
H 0.631 0.100 0.888
H 0.650 0.791 0.549
H 0.117 0.791 0.549
H 0.174 0.590 0.659
H 0.424 0.366 0.060
Sc has 8 H at 1.97–2.12 Å; Ti has 8 H at 1.88–2.02 Å; Si has 4 or 5 H at 1.47–1.72 Å; H–H contacts of 0.74 Å.
Volume 10.17 Å³/atom. Energy +0.2 meV/atom.

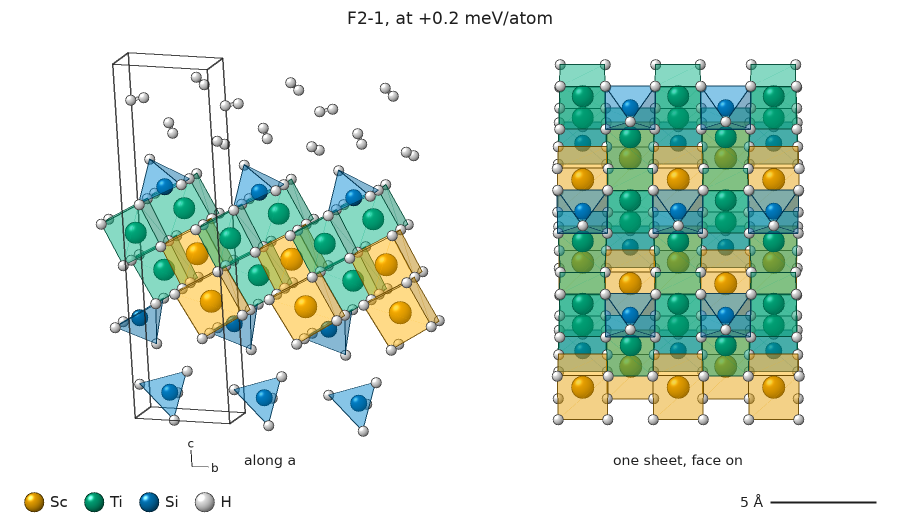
F2-1, at +0.2 meV/atom, seen along a (left) and as one sheet, face on (right), with its conventional cell outlined. Polyhedra are drawn round Sc, Ti and Si.

The special quasirandom structure of F2, relaxed:
P1; a 4.480, b 5.943, c 14.049, α 91.9, β 96.2, γ 104.3
Sc 0.819 0.310 0.413
Sc 0.464 0.016 0.201
Ti 0.443 0.712 0.367
Ti 0.798 0.626 0.204
Ti 0.421 0.440 0.552
Si 0.198 0.348 0.255
Si 0.396 0.013 0.527
Si 0.010 0.519 0.651
H 0.467 0.405 0.869
H 0.500 0.727 0.131
H 0.171 0.785 0.272
H 0.390 0.813 0.596
H 0.023 0.401 0.162
H 0.689 0.580 0.467
H 0.759 0.575 0.334
H 0.707 0.020 0.787
H 0.808 0.940 0.779
H 0.387 0.821 0.961
H 0.762 0.542 0.057
H 0.069 0.246 0.003
H 0.482 0.025 0.341
H 0.154 0.882 0.447
H 0.836 0.229 0.279
H 0.958 0.179 0.962
H 0.534 0.343 0.148
H 0.723 0.326 0.661
H 0.719 0.849 0.281
H 0.627 0.449 0.857
H 0.191 0.564 0.460
H 0.673 0.959 0.475
H 0.098 0.642 0.748
H 0.981 0.905 0.156
H 0.812 0.685 0.610
H 0.304 0.891 0.930
H 0.357 0.273 0.438
H 0.052 0.234 0.530
H 0.271 0.358 0.666
H 0.914 0.639 0.063
Sc has 7 or 8 H at 1.94–2.26 Å; Ti has 6 to 9 H at 1.79–2.10 Å (uncounted ones from 2.17); Si has 2 to 4 H at 1.48–1.69 Å; H–H contacts of 0.74–0.77 Å; Ti–Si contacts of 2.52–2.57 Å; Ti–Ti contacts of 3.02 Å.
Volume 9.47 Å³/atom. Energy +116.6 meV/atom.

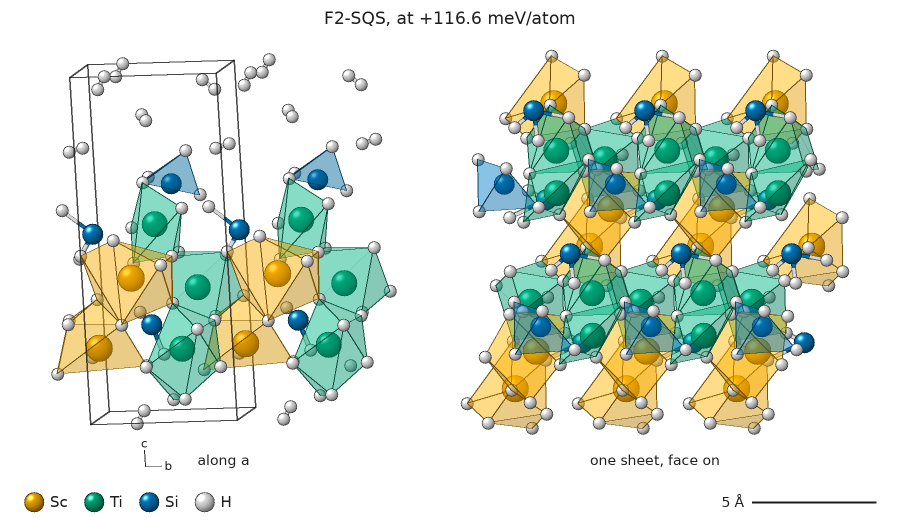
F2-SQS, at +116.6 meV/atom, seen along a (left) and as one sheet, face on (right), with its conventional cell outlined. Polyhedra are drawn round Sc, Ti and Si where four to nine neighbours enclose it.

## Framework F3

Framework F3 was taken from state S17. In its cell of 38 atoms, Sc and Ti share sites, which gives 10 arrangements. With the shared sites taken as alike it has space group P1, and 1 symmetry operations map the cell on itself. Symmetry leaves 10 distinct ones, and all were relaxed.

At 300 K, kT = 0.02585 eV. For F3, the 10 largest terms g exp(−ΔE/kT), with ΔE in eV for the cell of 38 atoms above its lowest ordering, and g the number of arrangements that an ordering stands for:
1 × exp(−0.0000/0.02585) = 1
1 × exp(−0.2615/0.02585) = 4.043e-05
1 × exp(−0.3192/0.02585) = 4.342e-06
1 × exp(−0.5060/0.02585) = 3.158e-09
1 × exp(−0.6575/0.02585) = 9e-12
1 × exp(−0.7372/0.02585) = 4.127e-13
1 × exp(−1.1200/0.02585) = 1.532e-19
1 × exp(−1.1439/0.02585) = 6.069e-20
1 × exp(−1.4636/0.02585) = 2.585e-25
1 × exp(−1.6170/0.02585) = 6.855e-28
Z = 1, so F = −kT ln Z = 0.0000 eV for the cell, or 0.00 meV/atom. The mean ΔE is 0.0000 eV, so S = ln Z + ⟨ΔE⟩/kT = 0.000 + 0.000 = 0.001 k for the cell, against ln 10 = 2.302 k for a random arrangement.

At 900 K, kT = 0.07756 eV. For F3, the 10 largest terms g exp(−ΔE/kT), with ΔE in eV for the cell of 38 atoms above its lowest ordering, and g the number of arrangements that an ordering stands for:
1 × exp(−0.0000/0.07756) = 1
1 × exp(−0.2615/0.07756) = 0.03432
1 × exp(−0.3192/0.07756) = 0.01631
1 × exp(−0.5060/0.07756) = 0.001467
1 × exp(−0.6575/0.07756) = 0.000208
1 × exp(−0.7372/0.07756) = 7.445e-05
1 × exp(−1.1200/0.07756) = 5.351e-07
1 × exp(−1.1439/0.07756) = 3.93e-07
1 × exp(−1.4636/0.07756) = 6.37e-09
1 × exp(−1.6170/0.07756) = 8.817e-10
Z = 1.052, so F = −kT ln Z = -0.0040 eV for the cell, or -0.10 meV/atom. The mean ΔE is 0.0144 eV, so S = ln Z + ⟨ΔE⟩/kT = 0.051 + 0.185 = 0.236 k for the cell, against ln 10 = 2.302 k for a random arrangement.

The lowest ordering of F3:
P1; a 3.183, b 5.155, c 26.175, α 92.5, β 90.9, γ 90.0
Sc 0.705 0.427 0.836
Sc 0.171 0.577 0.569
Ti 0.201 0.915 0.806
Ti 0.186 0.892 0.684
Ti 0.674 0.106 0.596
Si 0.694 0.171 0.743
Si 0.693 0.636 0.741
Si 0.184 0.385 0.663
H 0.712 0.042 0.429
H 0.494 0.582 0.370
H 0.596 0.571 0.251
H 0.506 0.555 0.135
H 0.235 0.957 0.946
H 0.767 0.943 0.067
H 0.633 0.490 0.384
H 0.988 0.069 0.206
H 0.169 0.169 0.558
H 0.099 0.632 0.481
H 0.682 0.878 0.650
H 0.622 0.405 0.923
H 0.668 0.378 0.549
H 0.251 0.980 0.974
H 0.706 0.908 0.845
H 0.221 0.506 0.480
H 0.157 0.081 0.332
H 0.100 0.970 0.190
H 0.696 0.046 0.085
H 0.159 0.537 0.018
H 0.384 0.459 0.149
H 0.027 0.981 0.318
H 0.696 0.488 0.270
H 0.812 0.493 0.923
H 0.699 0.062 0.457
H 0.670 0.807 0.550
H 0.208 0.207 0.853
H 0.176 0.910 0.611
H 0.251 0.439 0.035
H 0.206 0.643 0.852
Sc has 6 H at 1.95–2.32 Å (uncounted ones from 2.34); Ti has 3 to 7 H at 1.82–1.94 Å; H–H contacts of 0.74–0.76 Å; Ti–Ti contacts of 3.04 Å.
Volume 11.29 Å³/atom. Energy +2.3 meV/atom.

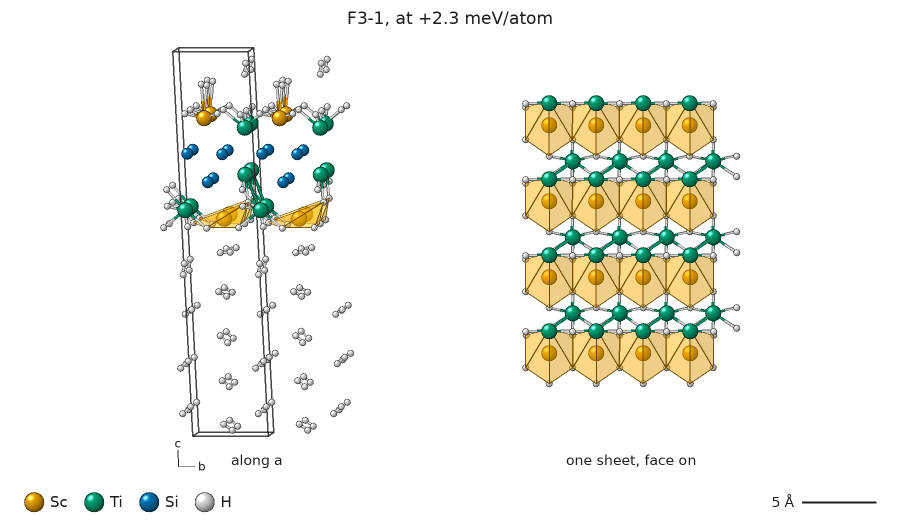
F3-1, at +2.3 meV/atom, seen along a (left) and as one sheet, face on (right), with its conventional cell outlined. Polyhedra are drawn round Sc where four to nine neighbours enclose it.

The special quasirandom structure of F3, relaxed:
P1; a 3.182, b 5.155, c 26.153, α 92.4, β 90.8, γ 90.0
Sc 0.701 0.425 0.836
Sc 0.171 0.577 0.569
Ti 0.198 0.914 0.806
Ti 0.184 0.892 0.684
Ti 0.673 0.107 0.596
Si 0.691 0.171 0.743
Si 0.691 0.635 0.741
Si 0.182 0.385 0.663
H 0.708 0.042 0.429
H 0.505 0.582 0.370
H 0.610 0.574 0.250
H 0.507 0.551 0.135
H 0.236 0.956 0.946
H 0.773 0.939 0.068
H 0.642 0.491 0.384
H 0.991 0.070 0.206
H 0.169 0.170 0.558
H 0.101 0.632 0.481
H 0.680 0.878 0.650
H 0.618 0.401 0.923
H 0.668 0.379 0.549
H 0.256 0.979 0.974
H 0.702 0.908 0.845
H 0.222 0.506 0.480
H 0.165 0.079 0.333
H 0.100 0.970 0.190
H 0.700 0.045 0.086
H 0.162 0.534 0.018
H 0.384 0.458 0.150
H 0.036 0.979 0.318
H 0.693 0.486 0.270
H 0.807 0.490 0.923
H 0.696 0.063 0.457
H 0.670 0.808 0.550
H 0.205 0.206 0.853
H 0.176 0.910 0.611
H 0.241 0.435 0.035
H 0.202 0.641 0.852
Sc has 6 H at 1.95–2.32 Å (uncounted ones from 2.34); Ti has 3 to 7 H at 1.82–1.94 Å; H–H contacts of 0.74–0.76 Å; Ti–Ti contacts of 3.04 Å.
Volume 11.28 Å³/atom. Energy +2.3 meV/atom.

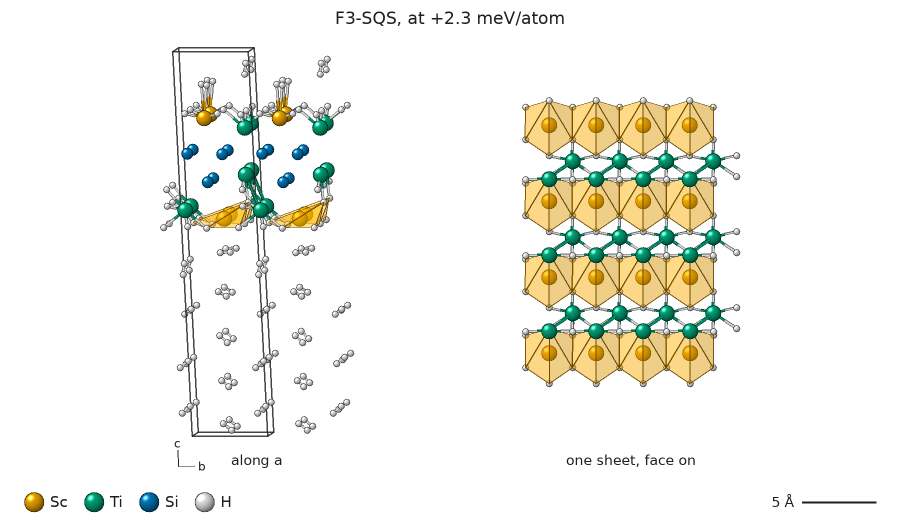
F3-SQS, at +2.3 meV/atom, seen along a (left) and as one sheet, face on (right), with its conventional cell outlined. Polyhedra are drawn round Sc where four to nine neighbours enclose it.

## Competing phases

92 phases of these elements were relaxed in the same potential. They are known or predicted structures, some with an element swapped. The lowest mixture of them with the composition Sc2Ti3Si3H30, by shares of the atoms, with formation energies in eV per atom:
0.1184 of TiSi2 (Cmcm), -0.4962
0.1184 of TiH2 (Fm-3m), -0.4760
0.2105 of ScH3 (P63cm), -0.5462
0.5526 of H2 (P21), -0.0008
The mixture's formation energy is -0.2306 and that of the lowest state of Sc2Ti3Si3H30 is -0.1392 eV per atom, so the crystal lies 91.4 meV/atom above the mixture at 0 K, without zero-point energy. At 0 K in this potential, Sc2Ti3Si3H30 is unstable against decomposition into TiSi2, TiH2, ScH3 and H2. A competing phase that the list lacks would raise that height.

Other phases, with the space group that each started in, its formation energy in eV per atom and its height in meV per atom above that mixture's plane:
ScH3 (P-3c1) -0.546, +1
H2 (P63/mmc) 0.000, +1
H2 (I4/mmm) 0.000, +1
TiSi2 (Fddd) -0.490, +6
ScH3 (P63/mmc) -0.537, +9
SiH8 (Pmn21) 0.008, +12
SiH8 (I-4m2) 0.008, +12
SiH4 (P21/c) 0.009, +16
SiH4 (P212121) 0.009, +16
SiH4 (P2/c) 0.011, +17
ScTiH4 (P4/mmm) -0.584, +18
Sc3TiH8 (Pm-3m) -0.646, +19
TiSi (Pnma) -0.708, +21
Sc10H21 (P-1) -0.681, +24
ScH2 (Fm-3m) -0.704, +24
Sc2TiH6 (Immm) -0.620, +24
Si (Fd-3m) 0.000, +31
Ti2SiH (I4/mcm) -0.678, +43
Si (P63/mmc) 0.014, +45
Ti4H7 (P-43m) -0.458, +61
Ti5Si4 (P41212) -0.738, +68
Ti5Si4 (Pnma) -0.735, +72
Si3H (P-3m1) 0.049, +73
Si3H (R-3m) 0.050, +73
Ti2H5 (R-3m) -0.333, +75
SiH2 (P21/m) 0.069, +80
Ti3H5 (C2/m) -0.450, +86
SiH (P-3m1) 0.071, +87
Ti5Si3H (I4/mcm) -0.713, +90
Ti6Si5 (Ibam) -0.696, +96
ScTi4Si4 (Pc) -0.765, +125
Si (P63/mmc) 0.103, +134
Ti2H3 (Pn-3m) -0.434, +137
Ti2H3 (P42/mcm) -0.430, +141
Ti3Si2 (P4/mbm) -0.717, +151
ScSiH (Cmcm) -0.573, +165
Sc2Ti3Si4 (P21/c) -0.806, +168
Ti5Si3 (P63/mcm) -0.730, +173
Ti4H5 (P-42m) -0.399, +236
Ti3H4 (Fd-3m) -0.374, +237
Ti5H6 (C2/m) -0.387, +261
Sc3Si5 (Fdd2) -0.576, +262
ScSi2 (Cmcm) -0.484, +264
ScSi2 (I41/amd) -0.482, +266
Sc2H3 (P-4m2) -0.593, +281
ScSi (Cmcm) -0.822, +285
Sc5Si6 (Cmmm) -0.704, +305
Ti2Si (I4/mcm) -0.641, +321
TiH (P42/mmc) -0.369, +345
Sc11Si10 (I4/mmm) -0.763, +395
Ti3SiH (Pm-3m) -0.454, +408
TiH (Fm-3m) -0.300, +414
Sc5Si3H (P63/mcm) -0.782, +441
Sc5Si4 (Pnma) -0.783, +444
Ti6H5 (C2/m) -0.268, +511
ScTiSi (P4/nmm) -0.683, +530
Ti4H3 (P-42m) -0.282, +534
Sc3Si2 (P4/mbm) -0.735, +587
Sc5Si3 (P63/mcm) -0.785, +590
ScH (P-3m1) -0.498, +594
Ti3Si (P42/n) -0.468, +609
Ti3H2 (C2/m) -0.245, +611
Ti3Si (I-4) -0.464, +613
Ti3Si (Cmcm) -0.422, +656
Ti2H (Pn-3m) -0.208, +743
Ti2H (R-3m) -0.183, +769
Ti5H2 (Cmmm) -0.141, +878
Sc3H2 (P63/mmc) -0.416, +894
Ti5Si (R32) -0.252, +942
Sc2H (Pna21) -0.344, +1111
Ti8H (P-3m1) -0.050, +1218
Sc3H (Pmma) -0.258, +1379
Ti (P63/mmc) 0.000, +1426
Ti (P6/mmm) 0.010, +1436
Ti (Fm-3m) 0.069, +1495
ScTi5 (P-62m) 0.021, +1574
ScTi3 (P63/mmc) 0.040, +1656
ScTi2 (Cmcm) 0.039, +1718
ScTi (Pbcm) 0.039, +1844
Sc8H (P-3m1) -0.087, +1853
Sc2Ti (C2/m) 0.046, +1977
Sc3Ti (P63/mmc) 0.057, +2050
Sc (P63/mmc) 0.000, +2182
Sc (Fm-3m) 0.056, +2239
Sc (Im-3m) 0.091, +2273

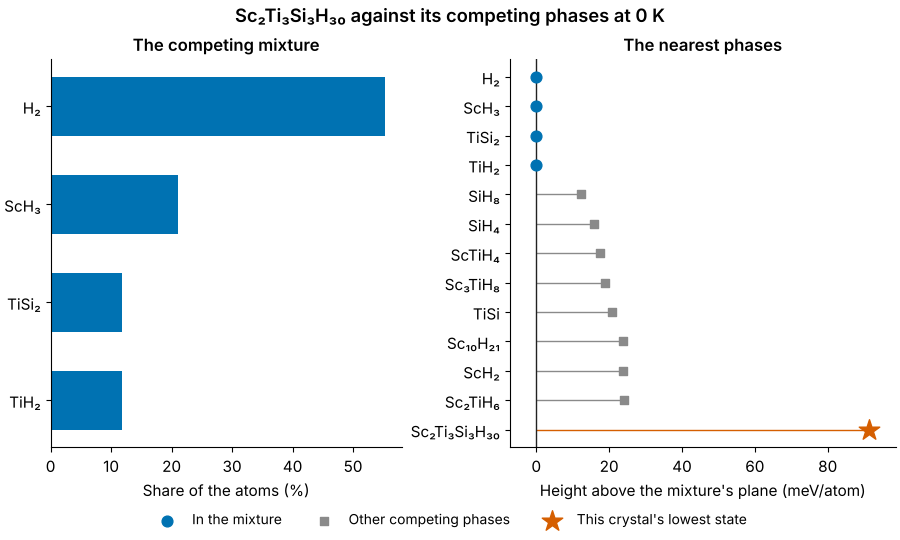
At 0 K the lowest state of Sc2Ti3Si3H30 lies 91.4 meV/atom above the lowest mixture of the competing phases that were tried, which by shares of the atoms is 55% H2, 21% ScH3, 12% TiSi2 and 12% TiH2. On the right, the lowest form of each nearby phase is set against a plane through the mixture's energies.

## The polymorphs against temperature

A polymorph is one ordered structure, or one framework with all its orderings, and states of nearly the same structure count as one. Its free energy is its static energy, with the free energy of its own orderings if it has any, plus harmonic vibrations, which for a framework are interpolated between those of up to three orderings. The symmetry copies of a framework's lowest ordering don't count as entropy in it, though some may remain where its symmetry wasn't found. Polymorphs don't mix: at each temperature the crystal takes the one of lowest free energy. The harmonic estimate flatters floppy frameworks, above all when hot, and knows nothing of melting. Orderings are worked out for only a few frameworks at most, so any other polymorph has no entropy of mixing, and its free energy is an upper bound.

The polymorphs in order of free energy at 300 K, with the space group (at a tolerance of its own, so it can differ from the other tables') and the volume in Å³/atom of the lowest state, and the energy in meV per atom above the products: static, and then the free energy at 100, 300, 600 and 900 K:
F3, P1, 11.29: +93.7; +117.9, +171.3, +249.5, +331.4 (orderings of one framework; soft modes, so its free energy is rough)
S52, P1, 11.84: +97.1; +120.7, +173.1, +250.2, +331.4 (soft modes, so its free energy is rough)
S27, P1, 11.37: +94.6; +118.4, +173.7, +254.9, +339.7 (soft modes, so its free energy is rough)
S28, P1, 11.36: +94.8; +118.8, +174.4, +256.1, +341.5 (soft modes, so its free energy is rough)
S89, P1, 12.05: +99.7; +122.5, +175.0, +251.8, +332.5 (soft modes, so its free energy is rough)
S172, P1, 12.66: +103.5; +123.7, +175.7, +250.9, +329.5 (soft modes, so its free energy is rough)
S147, P1, 11.81: +102.7; +123.2, +175.8, +251.7, +331.1 (soft modes, so its free energy is rough)
S50, P1, 11.28: +97.0; +120.0, +175.8, +257.5, +342.8 (soft modes, so its free energy is rough)
S59, P1, 11.28: +97.5; +121.6, +176.1, +255.7, +339.1 (soft modes, so its free energy is rough)
S170, P1, 11.92: +103.5; +124.4, +176.1, +250.3, +328.0 (soft modes, so its free energy is rough)
S65, P1, 11.26: +98.0; +121.0, +176.1, +256.9, +341.2 (soft modes, so its free energy is rough)
S127, P1, 11.27: +101.9; +122.9, +176.3, +253.6, +334.4 (soft modes, so its free energy is rough)
S31, P1, 10.80: +95.5; +120.2, +176.8, +261.5, +350.2 (soft modes, so its free energy is rough)
S35, P1, 11.36: +96.0; +120.6, +176.8, +260.9, +349.2 (soft modes, so its free energy is rough)
S43, P1, 11.53: +96.5; +122.0, +177.3, +259.2, +345.3 (soft modes, so its free energy is rough)
S105, P1, 11.56: +101.2; +124.7, +177.6, +254.9, +336.0 (soft modes, so its free energy is rough)
S186, P1, 11.65: +104.3; +125.5, +178.0, +253.7, +332.8 (soft modes, so its free energy is rough)
S193, P1, 11.60: +104.4; +125.8, +178.1, +253.6, +332.6 (soft modes, so its free energy is rough)
S38, P1, 10.77: +96.1; +121.3, +178.4, +264.0, +353.8 (soft modes, so its free energy is rough)
S34, P1, 10.85: +95.8; +122.4, +179.6, +265.6, +355.8 (soft modes, so its free energy is rough)
S278, P1, 12.33: +107.2; +128.0, +179.8, +254.4, +332.5 (soft modes, so its free energy is rough)
S23, P1, 10.85: +94.1; +122.5, +180.1, +266.8, +358.0 (soft modes, so its free energy is rough)
S343, P1, 11.72: +108.4; +128.9, +181.1, +256.1, +334.6 (soft modes, so its free energy is rough)
S975, P1, 12.50: +118.9; +136.5, +186.4, +257.2, +331.1 (soft modes, so its free energy is rough)
F2, P1, 10.17: +91.6; +141.4, +208.2, +318.5, +437.2 (orderings of one framework)
F1, P1, 10.06: +91.4; +141.6, +209.2, +320.7, +440.4 (orderings of one framework)
S51, P1, 10.21: +97.1; +143.4, +210.0, +319.1, +436.1

Would Sc2Ti3Si3H30 split into other compounds? At each temperature in K, its lowest polymorph, that polymorph's free energy in meV per atom above the products', so that it splits where this is positive, and the reaction:
0 (static): S1, +91.4; 2 Sc2Ti3Si3H30 → 3 TiSi2 + 3 TiH2 + 4 ScH3 + 42 H (as solid H2)
100: F3, +117.9; Sc2Ti3Si3H30 → 3 TiSi + 2 ScH3 + 12 H2 (gas)
200: F3, +144.8; Sc2Ti3Si3H30 → 3 TiSi + 2 ScH2 + 13 H2 (gas)
300: F3, +171.3; Sc2Ti3Si3H30 → 3 TiSi + 2 ScH2 + 13 H2 (gas)
450: F3, +209.9; Sc2Ti3Si3H30 → 3 TiSi + 2 ScH2 + 13 H2 (gas)
600: F3, +249.5; 8 Sc2Ti3Si3H30 → 10 ScH2 + 3 Sc2Ti3Si4 + 3 Ti5Si4 + 110 H2 (gas)
750: S170, +289.2; 22 Sc2Ti3Si3H30 → 20 ScH2 + 12 Sc2Ti3Si4 + 6 Ti5Si3H + 307 H2 (gas)
900: S170, +328.0; 11 Sc2Ti3Si3H30 → 10 ScH2 + 3 Ti5Si3 + 6 Sc2Ti3Si4 + 155 H2 (gas)

In this potential, at 100 K Sc2Ti3Si3H30 is unstable, and would split into ScH3, TiSi and H2 gas; at 200, 300 and 450 K it is unstable, and would split into ScH2, TiSi and H2 gas; at 600 K it is unstable, and would split into Sc2Ti3Si4, ScH2, Ti5Si4 and H2 gas; at 750 K it is unstable, and would split into Sc2Ti3Si4, ScH2, Ti5Si3H and H2 gas; at 900 K it is unstable, and would split into Sc2Ti3Si4, ScH2, Ti5Si3 and H2 gas. The products are the lowest mixture of the competing phases at each temperature, as ordered harmonic solids or ideal gases at 1 bar. There are no liquids, so a temperature at which a gas appears is rough. They form no solid solutions, which flatters a hot crystal. Nothing here says how fast it would split. Among the products at 0 K, ScH3 came from a known structure with an element swapped. H2 had over 1% of imaginary modes in a small supercell, which were counted as real, so the products' free energy is rough.

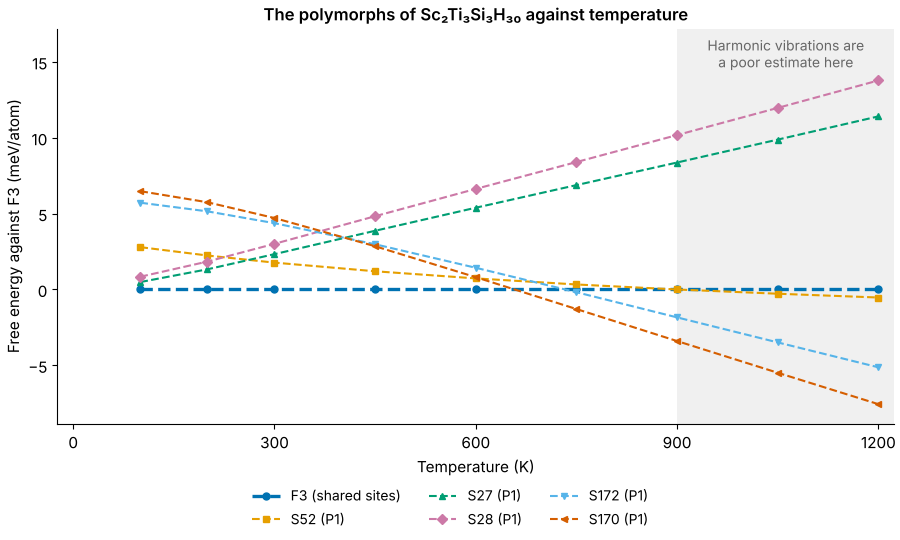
The free energies of the 6 polymorphs that come nearest to the lowest at some temperature up to 900 K, each with harmonic vibrations and any orderings of its own. The lowest is F3 from 100 to 600 K and S170 from 750 to 900 K. The next is S52 at 300 K, 1.8 meV/atom higher, and S172 at 900 K, 1.6 meV/atom higher. Dashed lines are rough: F3, S52, S27, S28, S172 and S170 owe much to soft modes, where the harmonic estimate is poor.

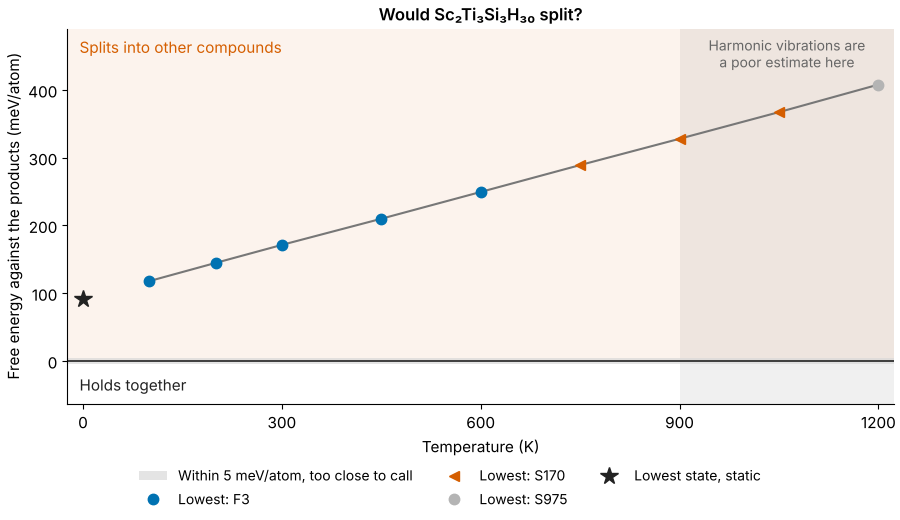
The free energy of the lowest polymorph against the lowest products at each temperature, in the learned potential with harmonic vibrations on both sides. It lies at +171.3 meV/atom at 300 K and +328.0 at 900 K. F3 and S170 owe much to soft modes, where the harmonic estimate is poor. The products are ScH2, TiSi and H2 gas at 300 K, and Sc2Ti3Si4, ScH2, Ti5Si3 and H2 gas at 900 K. By 1200 K they are Sc5Si3H, Ti5Si3 and H2 gas. They form no solid solutions, and nothing is allowed to melt.
